# Thermal expansion and heat capacity: LiGaPdI4, polymorph S1

The nominal charges in LiGaPdI4 are Li +1, Ga +1, Pd +2 and I -1.

The phonons here are calculated in the learned interatomic potential that was used for the structure search.

A harmonic crystal doesn't expand. A real one does because its frequencies change with strain, so that straining it can lower the phonons' free energy at the cost of some elastic energy. Two routes are taken. The first expands to first order about the static structure, which gives every direction. The second finds the least of the free energy over several volumes, which also gives the bulk modulus against temperature, but it keeps the static shape of the cell at each volume. Neither includes the change of frequency that the phonons' own amplitudes bring.

Polymorph S1's values are those of ordering S1 (P4_322, 28 atoms) alone. It stands for 100% of the weight at 300 K, which is its own and that of any other orderings that weren't calculated and are assigned to it. It is periodic, so disorder among the sites isn't included.

## Polymorph S1

The ordering (P4_322, 28 atoms) was taken from DFT and relaxed again in the learned potential, since phonons need a structure at rest in the forces that are used. Its volume went from 30.765 to 29.630 Å³ per atom, a change of −3.7%, and the furthest that an atom moved within the cell was 0.024 Å. The conventional cell is then a = 8.350, b = 8.350 and c = 11.900 Å, with α = 90.0°, β = 90.0° and γ = 90.0°.

The force constants come from moving each of the 28 atoms of the primitive cell by ±0.02 Å along three axes, in a supercell of 1456 atoms whose shortest repeat is 36.7 Å. On a mesh of 10×10×6 wave vectors, which avoids Γ, the frequencies reach 8.10 THz and average 3.50 THz. The lowest is 0.11 THz, so none is imaginary.

The mesh's modes are spread as follows, per atom of the crystal. Each mode is divided among the elements by their shares of its kinetic energy.

| Frequency (THz) | All | Li | Ga | Pd | I |
| --- | --- | --- | --- | --- | --- |
| 0.00 to 0.27 | 0.0019 | 0.0000 | 0.0002 | 0.0003 | 0.0014 |
| 0.27 to 0.54 | 0.0173 | 0.0002 | 0.0020 | 0.0028 | 0.0123 |
| 0.54 to 0.81 | 0.0533 | 0.0004 | 0.0078 | 0.0095 | 0.0356 |
| 0.81 to 1.08 | 0.1119 | 0.0007 | 0.0199 | 0.0189 | 0.0724 |
| 1.08 to 1.35 | 0.1680 | 0.0014 | 0.0198 | 0.0242 | 0.1226 |
| 1.35 to 1.62 | 0.2100 | 0.0016 | 0.0109 | 0.0208 | 0.1767 |
| 1.62 to 1.89 | 0.2490 | 0.0021 | 0.0111 | 0.0186 | 0.2173 |
| 1.89 to 2.16 | 0.2501 | 0.0019 | 0.0216 | 0.0268 | 0.1998 |
| 2.16 to 2.43 | 0.2471 | 0.0019 | 0.0205 | 0.0265 | 0.1982 |
| 2.43 to 2.70 | 0.2156 | 0.0014 | 0.0174 | 0.0167 | 0.1801 |
| 2.70 to 2.97 | 0.1181 | 0.0006 | 0.0097 | 0.0091 | 0.0987 |
| 2.97 to 3.24 | 0.0719 | 0.0003 | 0.0074 | 0.0088 | 0.0554 |
| 3.51 to 3.78 | 0.1074 | 0.0002 | 0.0140 | 0.0129 | 0.0802 |
| 3.78 to 4.05 | 0.0355 | 0.0000 | 0.0006 | 0.0100 | 0.0248 |
| 4.05 to 4.32 | 0.1429 | 0.0012 | 0.0037 | 0.0367 | 0.1012 |
| 4.32 to 4.59 | 0.0221 | 0.0005 | 0.0076 | 0.0125 | 0.0015 |
| 4.59 to 4.86 | 0.0157 | 0.0014 | 0.0050 | 0.0075 | 0.0017 |
| 4.86 to 5.13 | 0.1198 | 0.0186 | 0.0375 | 0.0446 | 0.0190 |
| 5.13 to 5.40 | 0.2381 | 0.0561 | 0.0279 | 0.0896 | 0.0644 |
| 5.40 to 5.67 | 0.0690 | 0.0320 | 0.0183 | 0.0069 | 0.0118 |
| 5.67 to 5.94 | 0.0348 | 0.0176 | 0.0113 | 0.0006 | 0.0054 |
| 5.94 to 6.21 | 0.0627 | 0.0300 | 0.0228 | 0.0014 | 0.0085 |
| 6.21 to 6.48 | 0.0150 | 0.0091 | 0.0040 | 0.0006 | 0.0013 |
| 6.48 to 6.75 | 0.1229 | 0.0635 | 0.0415 | 0.0107 | 0.0071 |
| 6.75 to 7.02 | 0.0758 | 0.0445 | 0.0230 | 0.0035 | 0.0049 |
| 7.02 to 7.29 | 0.0775 | 0.0548 | 0.0165 | 0.0024 | 0.0037 |
| 7.29 to 7.56 | 0.0664 | 0.0420 | 0.0186 | 0.0026 | 0.0033 |
| 7.56 to 7.83 | 0.0487 | 0.0270 | 0.0169 | 0.0019 | 0.0029 |
| 7.83 to 8.10 | 0.0314 | 0.0175 | 0.0110 | 0.0011 | 0.0018 |

### Heat capacity and entropy

With x = hν/kT, a mode adds k·x²eˣ/(eˣ − 1)² to the heat capacity, k[x/(eˣ − 1) − ln(1 − e⁻ˣ)] to the entropy, and hν/2 + kT ln(1 − e⁻ˣ) to the free energy. These are averaged over the mesh, and given per atom. The mean square frequency is 16.53 THz², which corresponds to a Debye temperature of (h/k)·√(5⟨ν²⟩/3) = 252 K.

| T (K) | Free energy (meV) | Energy (meV) | Entropy (k) | Cv (k) | Cv (J/(g K)) |
| --- | --- | --- | --- | --- | --- |
| 0 | 21.74 | 21.74 | 0.0000 | 0.0000 | 0.0000 |
| 30 | 21.36 | 22.58 | 0.4745 | 0.8843 | 0.0745 |
| 40 | 20.82 | 23.50 | 0.7770 | 1.2226 | 0.1030 |
| 50 | 20.02 | 24.67 | 1.0805 | 1.4998 | 0.1264 |
| 75 | 16.91 | 28.49 | 1.7918 | 2.0039 | 0.1689 |
| 100 | 12.36 | 33.17 | 2.4149 | 2.3179 | 0.1953 |
| 125 | 6.56 | 38.39 | 2.9549 | 2.5141 | 0.2118 |
| 150 | −0.32 | 43.96 | 3.4252 | 2.6403 | 0.2225 |
| 200 | −16.83 | 55.68 | 4.2069 | 2.7835 | 0.2346 |
| 250 | −36.35 | 67.84 | 4.8367 | 2.8568 | 0.2407 |
| 300 | −58.36 | 80.25 | 5.3616 | 2.8987 | 0.2443 |
| 350 | −82.45 | 92.80 | 5.8105 | 2.9247 | 0.2465 |
| 400 | −108.35 | 105.44 | 6.2023 | 2.9419 | 0.2479 |
| 450 | −135.83 | 118.14 | 6.5495 | 2.9539 | 0.2489 |
| 500 | −164.73 | 130.89 | 6.8612 | 2.9625 | 0.2496 |
| 600 | −226.26 | 156.47 | 7.4024 | 2.9738 | 0.2506 |
| 700 | −292.08 | 182.13 | 7.8614 | 2.9807 | 0.2512 |
| 800 | −361.58 | 207.84 | 8.2597 | 2.9852 | 0.2515 |
| 900 | −434.30 | 233.58 | 8.6115 | 2.9883 | 0.2518 |
| 1000 | −509.89 | 259.34 | 8.9265 | 2.9905 | 0.2520 |

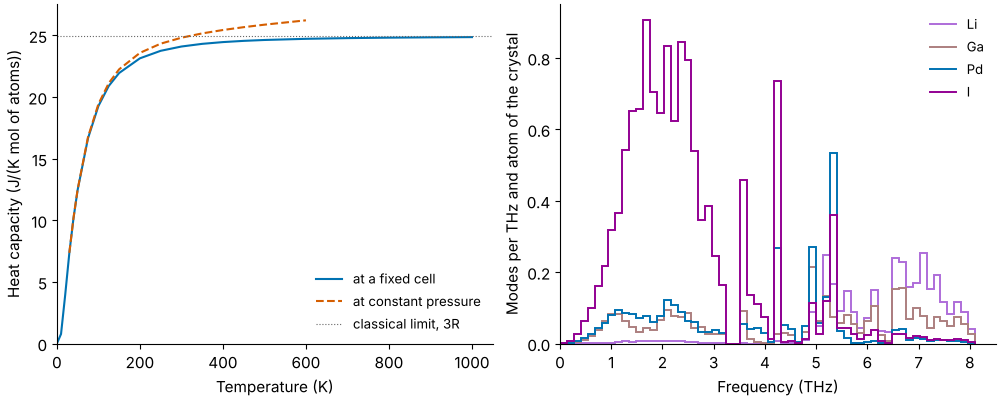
The lattice's heat capacity in S1 (left), and the density of the phonons from which it comes, divided among the elements by their shares of each mode's kinetic energy (right). The curve at constant pressure ends before the strain from warming passes 1.7% in the mean or 3% in one direction.

### Stiffness

The cell was strained by ±0.6% in each of the six Voigt directions, with shears as engineering strains, and its atoms were relaxed each time. x, y and z are the Cartesian axes in which the conventional cell's unit vectors are a = (1.000, 0.000, 0.000), b = (0.000, 1.000, 0.000), c = (0.000, 0.000, 1.000). Stresses are in GPa, and positive in tension.

| Strain | xx | yy | zz | yz | xz | xy | Energy (meV/atom) | Largest shift (Å) |
| --- | --- | --- | --- | --- | --- | --- | --- | --- |
| +xx | 0.227 | 0.040 | 0.095 | 0.000 | 0.000 | 0.000 | 0.129 | 0.014 |
| −xx | −0.245 | −0.044 | −0.099 | 0.000 | 0.000 | 0.000 | 0.136 | 0.014 |
| +yy | 0.040 | 0.227 | 0.095 | 0.000 | 0.000 | 0.000 | 0.129 | 0.014 |
| −yy | −0.044 | −0.245 | −0.099 | 0.000 | 0.000 | 0.000 | 0.136 | 0.014 |
| +zz | 0.094 | 0.094 | 0.169 | 0.000 | 0.000 | 0.000 | 0.096 | 0.011 |
| −zz | −0.100 | −0.100 | −0.180 | 0.000 | 0.000 | 0.000 | 0.100 | 0.011 |
| +yz | −0.001 | −0.001 | −0.002 | 0.089 | 0.000 | 0.000 | 0.051 | 0.016 |
| −yz | −0.001 | −0.001 | −0.002 | −0.089 | 0.000 | 0.000 | 0.051 | 0.016 |
| +xz | −0.001 | −0.001 | −0.002 | 0.000 | 0.089 | 0.000 | 0.051 | 0.015 |
| −xz | −0.001 | −0.001 | −0.002 | 0.000 | −0.089 | 0.000 | 0.051 | 0.015 |
| +xy | 0.000 | 0.000 | −0.001 | 0.000 | 0.000 | 0.037 | 0.022 | 0.014 |
| −xy | 0.000 | 0.000 | −0.001 | 0.000 | 0.000 | −0.037 | 0.022 | 0.014 |

Each column of the stiffness is the difference between two such stresses over 0.012. So C₁₁ = (0.227 − (−0.245))/0.012 = 39.4 GPa. Making the matrix symmetric and giving it the relaxed structure's symmetry changes no entry by more than 0.1 GPa.

| C (GPa) | xx | yy | zz | yz | xz | xy |
| --- | --- | --- | --- | --- | --- | --- |
| xx | 39.4 | 6.9 | 16.1 | 0.0 | 0.0 | 0.0 |
| yy | 6.9 | 39.4 | 16.1 | 0.0 | 0.0 | 0.0 |
| zz | 16.1 | 16.1 | 29.1 | 0.0 | 0.0 | 0.0 |
| yz | 0.0 | 0.0 | 0.0 | 14.9 | 0.0 | 0.0 |
| xz | 0.0 | 0.0 | 0.0 | 0.0 | 14.9 | 0.0 |
| xy | 0.0 | 0.0 | 0.0 | 0.0 | 0.0 | 6.2 |

Its least eigenvalue is 6.2 GPa, so it resists every strain. Its inverse is the compliance S, and one over the sum of S's upper left nine entries is the static bulk modulus under even pressure, 20.7 GPa.

### Grüneisen parameters

The force constants were calculated again in each of the twelve strained cells. A mode with eigenvector e and angular frequency ω then has γᵢ = −⟨e|∂D/∂εᵢ|e⟩/(2ω²) = −∂ln ω/∂εᵢ, where D is the dynamical matrix, and its volume parameter is the mean of γ along x, y and z. The optical modes at Γ are these. Each tensor is given the relaxed structure's symmetry, since a supercell can have less. Modes within 0.005 THz share their mean. No separate long-range electric term is added to the phonons, so the splitting of longitudinal from transverse optical modes is missing at Γ and rough near it.

| Mode | THz | Mostly | γ xx | γ yy | γ zz | γ volume |
| --- | --- | --- | --- | --- | --- | --- |
| 4 | 0.89 | I 57% | 1.55 | 1.55 | 1.53 | 1.55 |
| 5 | 1.01 | I 35% | 2.23 | 2.23 | −0.37 | 1.36 |
| 6 | 1.16 | I 64% | 2.23 | 2.23 | 5.40 | 3.29 |
| 7 | 1.16 | I 64% | 2.23 | 2.23 | 5.40 | 3.29 |
| 8 | 1.19 | I 82% | 2.03 | 2.03 | 3.56 | 2.54 |
| 9 | 1.23 | I 92% | 1.02 | 1.02 | 2.02 | 1.36 |
| 10 | 1.24 | I 90% | 1.15 | 1.15 | 1.83 | 1.37 |
| 11 | 1.40 | I 88% | 1.78 | 1.78 | 2.83 | 2.13 |
| 12 | 1.40 | I 88% | 1.78 | 1.78 | 2.83 | 2.13 |
| 13 | 1.53 | I 67% | 2.42 | 2.42 | 1.35 | 2.06 |
| 14 | 1.54 | I 87% | 1.68 | 1.68 | 0.87 | 1.41 |
| 15 | 1.62 | I 87% | 1.07 | 1.07 | 0.92 | 1.02 |
| 16 | 1.62 | I 86% | 1.07 | 1.07 | 0.92 | 1.02 |
| 17 | 1.70 | I 73% | 1.00 | 1.00 | 2.01 | 1.34 |
| 18 | 1.70 | I 86% | 1.00 | 1.00 | 2.01 | 1.34 |
| 19 | 1.70 | I 86% | 1.00 | 1.00 | 2.01 | 1.34 |
| 20 | 1.76 | I 95% | 1.09 | 1.09 | 1.04 | 1.07 |
| 21 | 1.76 | I 87% | 1.09 | 1.09 | 1.04 | 1.07 |
| 22 | 1.77 | I 94% | 0.84 | 0.84 | 1.51 | 1.07 |
| 23 | 1.83 | I 90% | 1.32 | 1.32 | 0.57 | 1.07 |
| 24 | 1.83 | I 90% | 1.32 | 1.32 | 0.57 | 1.07 |
| 25 | 1.89 | I 66% | 0.37 | 0.37 | 0.12 | 0.29 |
| 26 | 2.01 | I 76% | 0.56 | 0.56 | 0.60 | 0.58 |
| 27 | 2.01 | I 76% | 0.56 | 0.56 | 0.60 | 0.58 |
| 28 | 2.05 | I 74% | 0.79 | 0.79 | 0.78 | 0.79 |
| 29 | 2.08 | I 91% | 1.24 | 1.24 | 1.18 | 1.22 |
| 30 | 2.11 | I 70% | 0.51 | 0.51 | 2.06 | 1.02 |
| 31 | 2.11 | I 70% | 0.51 | 0.51 | 2.06 | 1.02 |
| 32 | 2.24 | I 85% | 1.96 | 1.96 | 0.23 | 1.39 |
| 33 | 2.25 | I 54% | 0.54 | 0.54 | 0.12 | 0.40 |
| 34 | 2.36 | I 98% | 0.71 | 0.71 | 1.38 | 0.93 |
| 35 | 2.38 | I 83% | 1.18 | 1.18 | 0.44 | 0.93 |
| 36 | 2.38 | I 83% | 1.18 | 1.18 | 0.44 | 0.93 |
| 37 | 2.47 | I 94% | 0.86 | 0.86 | 1.06 | 0.93 |
| 38 | 2.47 | I 94% | 0.86 | 0.86 | 1.06 | 0.93 |
| 39 | 2.53 | I 98% | 0.95 | 0.95 | 1.23 | 1.04 |
| 40 | 2.53 | I 99% | 0.95 | 0.95 | 1.23 | 1.04 |
| 41 | 2.57 | I 88% | 0.67 | 0.67 | 0.79 | 0.71 |
| 42 | 2.65 | I 63% | 0.97 | 0.97 | 1.87 | 1.27 |
| 43 | 2.65 | I 75% | 0.97 | 0.97 | 1.87 | 1.27 |
| 44 | 2.65 | I 75% | 0.97 | 0.97 | 1.87 | 1.27 |
| 45 | 2.76 | I 80% | 1.23 | 1.23 | 0.99 | 1.15 |
| 46 | 2.93 | I 96% | 1.23 | 1.23 | 0.74 | 1.06 |
| 47 | 3.17 | I 64% | 0.93 | 0.93 | 0.42 | 0.76 |
| 48 | 3.17 | I 64% | 0.93 | 0.93 | 0.42 | 0.76 |
| 49 | 3.57 | I 79% | 0.73 | 0.73 | 0.31 | 0.59 |
| 50 | 3.58 | I 79% | 0.73 | 0.73 | 0.31 | 0.59 |
| 51 | 3.61 | I 72% | 0.50 | 0.50 | −0.02 | 0.33 |
| 52 | 4.06 | I 65% | 0.89 | 0.89 | 0.24 | 0.67 |
| 53 | 4.26 | I 78% | 0.71 | 0.71 | 0.83 | 0.75 |
| 54 | 4.26 | I 77% | 0.71 | 0.71 | 0.83 | 0.75 |
| 55 | 4.26 | I 49% | 0.71 | 0.71 | 0.83 | 0.75 |
| 56 | 4.28 | I 91% | 0.81 | 0.81 | 0.75 | 0.79 |
| 57 | 4.38 | Pd 58% | 0.80 | 0.80 | −0.36 | 0.42 |
| 58 | 4.85 | Pd 36% | 0.84 | 0.84 | 1.39 | 1.02 |
| 59 | 4.98 | Li 42% | 0.61 | 0.61 | 3.53 | 1.58 |
| 60 | 5.05 | Pd 48% | 0.85 | 0.85 | 0.52 | 0.74 |
| 61 | 5.05 | Pd 48% | 0.85 | 0.85 | 0.52 | 0.74 |
| 62 | 5.12 | Li 45% | 0.45 | 0.45 | 3.93 | 1.61 |
| 63 | 5.31 | Pd 59% | 0.41 | 0.41 | 0.97 | 0.60 |
| 64 | 5.33 | Pd 54% | 0.68 | 0.68 | 0.80 | 0.72 |
| 65 | 5.33 | Pd 55% | 0.68 | 0.68 | 0.80 | 0.72 |
| 66 | 5.34 | Pd 57% | 0.68 | 0.68 | 0.80 | 0.72 |
| 67 | 5.42 | Ga 37% | 1.32 | 1.32 | 0.67 | 1.10 |
| 68 | 5.42 | Ga 38% | 1.32 | 1.32 | 0.67 | 1.10 |
| 69 | 5.50 | Li 61% | 1.99 | 1.99 | 1.59 | 1.85 |
| 70 | 5.64 | Li 70% | 0.38 | 0.38 | 4.85 | 1.87 |
| 71 | 5.65 | Li 70% | 0.34 | 0.34 | 4.85 | 1.84 |
| 72 | 5.87 | Li 81% | 1.69 | 1.69 | 3.23 | 2.20 |
| 73 | 6.60 | Ga 41% | 1.66 | 1.66 | 0.61 | 1.31 |
| 74 | 6.60 | Li 41% | 1.66 | 1.66 | 0.61 | 1.31 |
| 75 | 6.64 | Li 49% | 1.87 | 1.87 | 0.69 | 1.48 |
| 76 | 6.65 | Li 42% | 1.78 | 1.78 | 0.70 | 1.42 |
| 77 | 6.82 | Li 73% | 2.21 | 2.21 | 0.38 | 1.60 |
| 78 | 6.82 | Li 73% | 2.21 | 2.21 | 0.38 | 1.60 |
| 79 | 7.13 | Li 67% | 1.53 | 1.53 | 0.88 | 1.31 |
| 80 | 7.34 | Li 73% | 1.43 | 1.43 | 1.27 | 1.38 |
| 81 | 7.51 | Li 54% | 1.54 | 1.54 | 0.53 | 1.21 |
| 82 | 7.74 | Li 47% | 1.45 | 1.45 | 0.53 | 1.14 |
| 83 | 7.89 | Li 62% | 1.27 | 1.27 | 0.77 | 1.10 |
| 84 | 7.90 | Li 62% | 1.27 | 1.27 | 0.77 | 1.10 |

Over the whole mesh, with the branches numbered by frequency at each wave vector:

| Branch | Range (THz) | Mean γ | Its standard deviation | Heat capacity at 300 K (k) | Mostly |
| --- | --- | --- | --- | --- | --- |
| 1 | 0.11 to 0.89 | 2.77 | 0.33 | 0.999 | I 66% |
| 2 | 0.18 to 0.96 | 2.48 | 0.37 | 0.999 | I 68% |
| 3 | 0.28 to 1.02 | 2.55 | 0.36 | 0.998 | I 66% |
| 4 | 0.71 to 1.05 | 2.24 | 0.35 | 0.998 | I 63% |
| 5 | 0.91 to 1.09 | 2.50 | 0.30 | 0.998 | I 65% |
| 6 | 1.02 to 1.18 | 2.47 | 0.38 | 0.997 | I 67% |
| 7 | 1.12 to 1.27 | 2.09 | 0.38 | 0.997 | I 70% |
| 8 | 1.16 to 1.28 | 2.02 | 0.31 | 0.997 | I 73% |
| 9 | 1.23 to 1.32 | 1.84 | 0.19 | 0.997 | I 78% |
| 10 | 1.26 to 1.37 | 1.60 | 0.12 | 0.996 | I 79% |
| 11 | 1.35 to 1.42 | 1.63 | 0.24 | 0.996 | I 83% |
| 12 | 1.39 to 1.46 | 1.59 | 0.30 | 0.996 | I 82% |
| 13 | 1.42 to 1.54 | 1.55 | 0.28 | 0.995 | I 82% |
| 14 | 1.46 to 1.55 | 1.45 | 0.23 | 0.995 | I 83% |
| 15 | 1.48 to 1.62 | 1.19 | 0.18 | 0.995 | I 87% |
| 16 | 1.54 to 1.66 | 1.27 | 0.16 | 0.995 | I 87% |
| 17 | 1.60 to 1.69 | 1.30 | 0.17 | 0.994 | I 87% |
| 18 | 1.65 to 1.72 | 1.38 | 0.21 | 0.994 | I 87% |
| 19 | 1.69 to 1.75 | 1.22 | 0.23 | 0.994 | I 89% |
| 20 | 1.72 to 1.80 | 0.96 | 0.18 | 0.993 | I 87% |
| 21 | 1.76 to 1.86 | 1.14 | 0.20 | 0.993 | I 86% |
| 22 | 1.78 to 1.89 | 1.07 | 0.17 | 0.993 | I 89% |
| 23 | 1.81 to 1.91 | 0.95 | 0.12 | 0.993 | I 85% |
| 24 | 1.84 to 2.02 | 0.91 | 0.15 | 0.992 | I 82% |
| 25 | 1.89 to 2.06 | 0.99 | 0.26 | 0.992 | I 80% |
| 26 | 1.96 to 2.08 | 0.96 | 0.19 | 0.991 | I 80% |
| 27 | 1.98 to 2.13 | 1.02 | 0.18 | 0.991 | I 80% |
| 28 | 2.01 to 2.14 | 0.98 | 0.16 | 0.991 | I 77% |
| 29 | 2.03 to 2.18 | 0.94 | 0.15 | 0.991 | I 77% |
| 30 | 2.04 to 2.19 | 0.87 | 0.10 | 0.990 | I 81% |
| 31 | 2.15 to 2.30 | 0.95 | 0.17 | 0.989 | I 75% |
| 32 | 2.21 to 2.31 | 0.86 | 0.16 | 0.989 | I 74% |
| 33 | 2.22 to 2.33 | 0.91 | 0.18 | 0.989 | I 79% |
| 34 | 2.26 to 2.37 | 0.95 | 0.14 | 0.989 | I 81% |
| 35 | 2.28 to 2.40 | 0.99 | 0.11 | 0.988 | I 82% |
| 36 | 2.31 to 2.44 | 1.04 | 0.11 | 0.988 | I 88% |
| 37 | 2.38 to 2.49 | 1.04 | 0.13 | 0.987 | I 87% |
| 38 | 2.42 to 2.53 | 1.04 | 0.12 | 0.987 | I 85% |
| 39 | 2.44 to 2.54 | 1.09 | 0.09 | 0.987 | I 81% |
| 40 | 2.46 to 2.60 | 1.09 | 0.08 | 0.986 | I 80% |
| 41 | 2.55 to 2.65 | 0.96 | 0.08 | 0.986 | I 86% |
| 42 | 2.57 to 2.67 | 0.93 | 0.08 | 0.986 | I 83% |
| 43 | 2.64 to 2.74 | 0.89 | 0.10 | 0.985 | I 81% |
| 44 | 2.69 to 2.80 | 0.89 | 0.12 | 0.984 | I 79% |
| 45 | 2.76 to 2.92 | 1.14 | 0.11 | 0.983 | I 85% |
| 46 | 2.85 to 2.97 | 1.13 | 0.11 | 0.982 | I 87% |
| 47 | 2.98 to 3.15 | 0.97 | 0.08 | 0.980 | I 76% |
| 48 | 3.05 to 3.19 | 0.84 | 0.06 | 0.979 | I 78% |
| 49 | 3.52 to 3.61 | 0.46 | 0.03 | 0.973 | I 78% |
| 50 | 3.58 to 3.63 | 0.45 | 0.06 | 0.973 | I 75% |
| 51 | 3.61 to 3.79 | 0.58 | 0.09 | 0.972 | I 71% |
| 52 | 3.76 to 4.04 | 0.70 | 0.05 | 0.968 | I 70% |
| 53 | 4.18 to 4.25 | 0.64 | 0.04 | 0.963 | I 78% |
| 54 | 4.21 to 4.26 | 0.69 | 0.05 | 0.963 | I 71% |
| 55 | 4.24 to 4.27 | 0.77 | 0.03 | 0.962 | I 62% |
| 56 | 4.26 to 4.31 | 0.77 | 0.02 | 0.962 | I 73% |
| 57 | 4.42 to 4.78 | 0.56 | 0.15 | 0.956 | Pd 54% |
| 58 | 4.85 to 4.91 | 0.89 | 0.07 | 0.951 | Pd 39% |
| 59 | 4.89 to 5.01 | 0.99 | 0.21 | 0.950 | Pd 37% |
| 60 | 4.89 to 5.06 | 0.82 | 0.10 | 0.949 | Pd 44% |
| 61 | 5.06 to 5.20 | 1.40 | 0.14 | 0.946 | Li 38% |
| 62 | 5.12 to 5.22 | 1.40 | 0.22 | 0.945 | Li 38% |
| 63 | 5.20 to 5.32 | 1.35 | 0.47 | 0.943 | Li 34% |
| 64 | 5.25 to 5.32 | 1.28 | 0.47 | 0.942 | Pd 38% |
| 65 | 5.31 to 5.36 | 0.73 | 0.08 | 0.942 | Pd 53% |
| 66 | 5.34 to 5.40 | 0.79 | 0.10 | 0.941 | Pd 51% |
| 67 | 5.35 to 5.46 | 0.91 | 0.24 | 0.941 | Pd 46% |
| 68 | 5.37 to 5.64 | 1.35 | 0.27 | 0.939 | Li 39% |
| 69 | 5.51 to 5.82 | 1.51 | 0.33 | 0.935 | Li 50% |
| 70 | 5.54 to 6.01 | 1.48 | 0.24 | 0.932 | Li 50% |
| 71 | 5.74 to 6.21 | 1.27 | 0.26 | 0.925 | Li 46% |
| 72 | 5.90 to 6.27 | 1.36 | 0.20 | 0.923 | Li 53% |
| 73 | 6.36 to 6.61 | 1.51 | 0.18 | 0.913 | Li 55% |
| 74 | 6.43 to 6.63 | 1.49 | 0.13 | 0.912 | Li 53% |
| 75 | 6.61 to 6.80 | 1.41 | 0.05 | 0.911 | Li 50% |
| 76 | 6.63 to 6.96 | 1.46 | 0.09 | 0.908 | Li 57% |
| 77 | 6.79 to 7.04 | 1.30 | 0.22 | 0.905 | Li 54% |
| 78 | 6.87 to 7.07 | 1.34 | 0.13 | 0.902 | Li 62% |
| 79 | 7.06 to 7.17 | 1.50 | 0.12 | 0.898 | Li 75% |
| 80 | 7.12 to 7.32 | 1.40 | 0.16 | 0.896 | Li 70% |
| 81 | 7.29 to 7.68 | 1.26 | 0.11 | 0.891 | Li 64% |
| 82 | 7.33 to 7.76 | 1.14 | 0.07 | 0.888 | Li 58% |
| 83 | 7.38 to 7.97 | 1.12 | 0.08 | 0.882 | Li 57% |
| 84 | 7.45 to 8.10 | 1.03 | 0.06 | 0.878 | Li 55% |

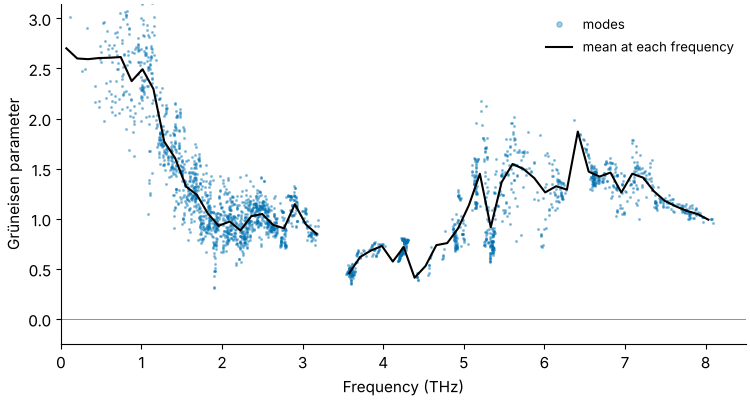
The volume Grüneisen parameters of 2,500 modes of S1 picked at random from the mesh, of which 5 lie outside the plot. A positive one softens as the crystal swells. Modes with a negative one hold 0.0% of the heat capacity at 300 K.

### Expansion to first order

Warming at a fixed cell builds up a thermal pressure, positive in compression, whose slope with temperature is Σ c·γᵢ/V over the modes, where c is a mode's heat capacity. Letting the cell yield turns that into α = S·Σ c·γ/V. At 300 K, Cv = 2.8987 k per atom and V = 29.630 Å³ per atom, so Cv/V = 1.3507 MPa/K.

| Direction | γ, weighted by heat capacity | Thermal pressure's slope (MPa/K) | α (10⁻⁶/K) |
| --- | --- | --- | --- |
| xx | 1.195 | 1.614 | 22.87 |
| yy | 1.195 | 1.614 | 22.87 |
| zz | 1.287 | 1.738 | 34.36 |
| yz | 0.000 | 0.000 | 0.00 |
| xz | 0.000 | 0.000 | 0.00 |
| xy | 0.000 | 0.000 | 0.00 |

The first three add up to a volume coefficient of 80.1×10⁻⁶/K, and the shears are engineering strains. The tensor's principal values are 22.9, 22.9, 34.4×10⁻⁶/K. Zero-point motion alone swells the static cell by 0.65% in volume. The heat capacity at constant pressure adds T·V·α·C·α, which is 0.0860 k per atom at 300 K.

| T (K) | γ = αBV/Cv | α along a (10⁻⁶/K) | along b | along c | α volume | Volume over the static one (%) | Cp (J/(K mol of atoms)) |
| --- | --- | --- | --- | --- | --- | --- | --- |
| 30 | 1.491 | 8.63 | 8.63 | 12.43 | 29.69 | 0.692 | 7.362 |
| 40 | 1.387 | 10.97 | 10.97 | 16.24 | 38.19 | 0.726 | 10.187 |
| 50 | 1.330 | 12.70 | 12.70 | 19.50 | 44.91 | 0.767 | 12.507 |
| 75 | 1.268 | 15.87 | 15.87 | 25.48 | 57.23 | 0.896 | 16.753 |
| 100 | 1.247 | 18.09 | 18.09 | 28.93 | 65.11 | 1.050 | 19.430 |
| 125 | 1.238 | 19.60 | 19.60 | 30.91 | 70.11 | 1.219 | 21.132 |
| 150 | 1.234 | 20.63 | 20.63 | 32.11 | 73.37 | 1.399 | 22.253 |
| 200 | 1.230 | 21.85 | 21.85 | 33.39 | 77.09 | 1.776 | 23.585 |
| 250 | 1.228 | 22.49 | 22.49 | 34.01 | 79.00 | 2.167 | 24.332 |
| 300 | 1.227 | 22.87 | 22.87 | 34.36 | 80.10 | 2.565 | 24.816 |
| 350 | 1.227 | 23.10 | 23.10 | 34.57 | 80.78 | 2.967 | 25.166 |
| 400 | 1.226 | 23.26 | 23.26 | 34.71 | 81.23 | 3.372 | 25.441 |
| 450 | 1.226 | 23.37 | 23.37 | 34.81 | 81.54 | 3.779 | 25.671 |
| 500 | 1.226 | 23.45 | 23.45 | 34.88 | 81.77 | 4.188 | 25.873 |
| 600 | 1.226 | 23.55 | 23.55 | 34.97 | 82.07 | 5.007 | 26.226 |

Under 30 K the mesh is too coarse for the few modes that count. By 700 K the strain from warming has passed 1.7% in the mean or 3% in one direction, and a theory of first order gives no value.

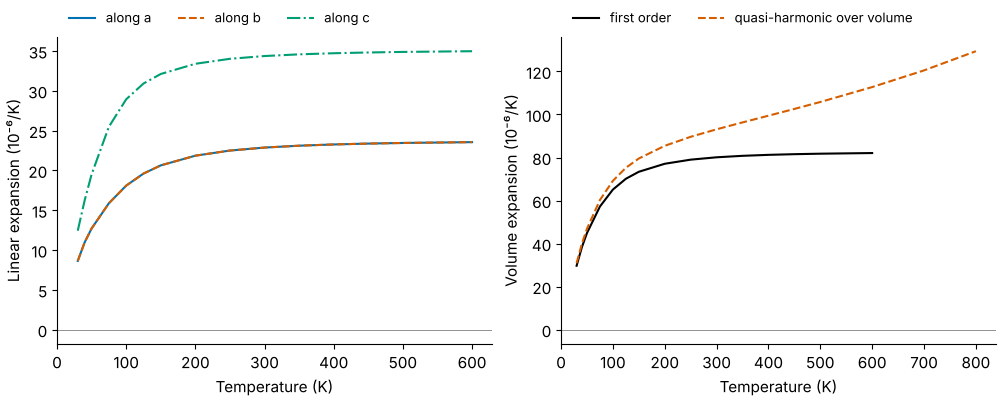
The coefficients of thermal expansion of S1, along the conventional cell's axes to first order (left) and of its volume (right). The first-order curves end before the strain from warming passes 1.7% in the mean or 3% in one direction. The quasi-harmonic curve ends where its least free energy leaves the volumes in the fit, or at 1,000 K.

### The quasi-harmonic approximation over volume

At each of these volumes the cell's shape and the atoms were relaxed in the static potential, and the phonons were calculated again. Energies are in meV per atom, the static one being measured from the static minimum.

| Change (%) | Volume (Å³/atom) | Static energy | Static pressure (GPa) | Lowest mode (THz) | Mean (THz) | Phonons' free energy at 0 K | 300 K | 600 K | 900 K | In the fit |
| --- | --- | --- | --- | --- | --- | --- | --- | --- | --- | --- |
| −3.5 | 28.593 | 2.58 | 0.839 | 0.13 | 3.656 | 22.68 | −54.78 | −219.28 | −423.88 | yes |
| −2.0 | 29.038 | 0.81 | 0.450 | 0.12 | 3.589 | 22.27 | −56.33 | −222.30 | −428.39 | yes |
| −1.0 | 29.334 | 0.20 | 0.215 | 0.12 | 3.546 | 22.00 | −57.36 | −224.32 | −431.40 | yes |
| 0.0 | 29.630 | 0.00 | 0.000 | 0.12 | 3.505 | 21.74 | −58.36 | −226.26 | −434.30 | yes |
| 1.0 | 29.927 | 0.19 | −0.199 | 0.11 | 3.465 | 21.50 | −59.32 | −228.15 | −437.11 | yes |
| 2.0 | 30.223 | 0.73 | −0.382 | 0.11 | 3.426 | 21.26 | −60.28 | −230.03 | −439.92 | yes |
| 3.5 | 30.667 | 2.14 | −0.629 | 0.10 | 3.370 | 20.91 | −61.71 | −232.82 | −444.09 | yes |
| 5.0 | 31.112 | 4.19 | −0.847 | 0.10 | 3.316 | 20.57 | −63.10 | −235.52 | −448.12 | yes |
| 7.0 | 31.704 | 7.80 | −1.096 | 0.09 | 3.247 | 20.14 | −64.95 | −239.15 | −453.53 | yes |
| 9.5 | 32.445 | 13.47 | −1.350 | 0.08 | 3.165 | 19.63 | −67.27 | −243.70 | −460.34 | yes |

The static energy is fitted by a third-order Birch–Murnaghan curve, which gives the calculated pressures within 0.01 GPa, and the phonons' free energy by a parabola, which misses it at 300 K by at most 0.035 meV per atom. Their sum F is least at the equilibrium volume. There B = V·∂²F/∂V², α = (∂s/∂V)/B with s the entropy, and Cp = Cv + T·V·B·α².

| T (K) | Volume (Å³/atom) | B (GPa) | α volume (10⁻⁶/K) | The same to first order | Cp (J/(K mol of atoms)) |
| --- | --- | --- | --- | --- | --- |
| 0 | 29.8278 | 20.1 | 0.0 | 0.0 | 0.000 |
| 50 | 29.8634 | 19.9 | 46.9 | 44.9 | 12.594 |
| 75 | 29.9038 | 19.7 | 60.3 | 57.2 | 16.857 |
| 100 | 29.9520 | 19.5 | 69.2 | 65.1 | 19.538 |
| 125 | 30.0059 | 19.2 | 75.2 | 70.1 | 21.240 |
| 150 | 30.0647 | 19.0 | 79.5 | 73.4 | 22.363 |
| 200 | 30.1889 | 18.5 | 85.4 | 77.1 | 23.703 |
| 250 | 30.3218 | 18.0 | 89.6 | 79.0 | 24.469 |
| 300 | 30.4604 | 17.4 | 93.1 | 80.1 | 24.983 |
| 350 | 30.6049 | 16.9 | 96.3 | 80.8 | 25.373 |
| 400 | 30.7551 | 16.4 | 99.4 | 81.2 | 25.699 |
| 450 | 30.9111 | 15.9 | 102.6 | 81.5 | 25.991 |
| 500 | 31.0719 | 15.3 | 105.8 | 81.8 | 26.267 |
| 600 | 31.4138 | 14.3 | 112.7 | 82.1 | 26.807 |
| 700 | 31.7817 | 13.2 | 120.5 | none | 27.368 |
| 800 | 32.1813 | 12.1 | 129.4 | none | 27.981 |

By 900 K the least free energy has left the volumes in the fit, and no value is given.

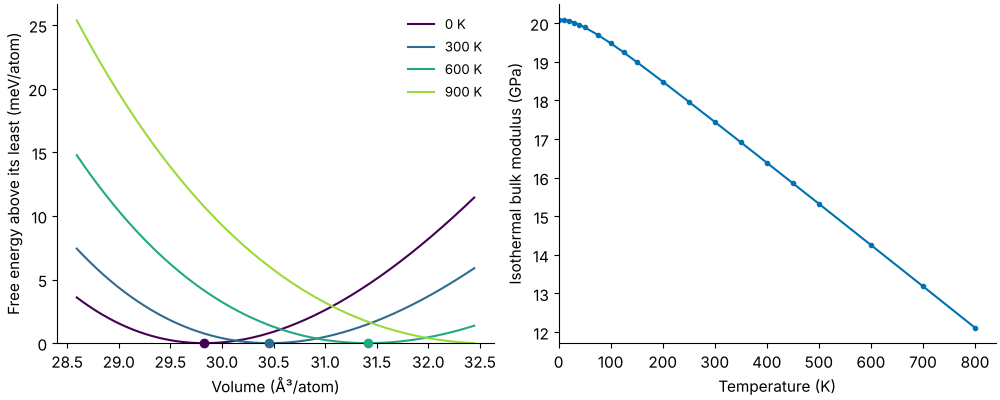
The fitted quasi-harmonic free energy of S1 against volume, each curve measured from its own lowest value, with a dot on each minimum that lies inside the range (left). The bulk modulus is the curvature at the minimum (right).

### Error bars

The first-order calculation was repeated with a supercell of 616 atoms, a mesh of 6×6×4 and strains of ±1.0%. Its lowest mode is 0.16 THz. At 300 K the two runs give the following.

| Run | α along a (10⁻⁶/K) | along b | along c | α volume | γ = αBV/Cv | Static B (GPa) | Cp (J/(K mol of atoms)) | Entropy (J/(K mol of atoms)) |
| --- | --- | --- | --- | --- | --- | --- | --- | --- |
| Main | 22.87 | 22.87 | 34.36 | 80.10 | 1.23 | 20.69 | 24.82 | 44.58 |
| Repeated | 23.04 | 23.04 | 34.08 | 80.16 | 1.23 | 20.73 | 24.82 | 44.58 |

The fit over volume was repeated without an outer volume.

| Fit | B (GPa) | α volume (10⁻⁶/K) |
| --- | --- | --- |
| All volumes | 17.45 | 93.11 |
| Without the smallest | 17.35 | 93.30 |
| Without the largest | 17.66 | 91.35 |

The potential was tested against r²SCAN+rVV10 in a cell of 28 atoms of S1, at rest and with every atom moved at random by about 0.06 Å along each axis, one way and then the opposite way. The part of the forces that changes sign is harmonic, and the part that keeps its sign is anharmonic.

| Part | DFT's rms force (eV/Å) | The potential's over DFT's, by least squares | Rms miss |
| --- | --- | --- | --- |
| Harmonic | 0.4144 | 0.99 | 3% |
| Anharmonic | 0.0987 | 1.02 | 5% |

Scaling each set of constants to match DFT gives a further row. The expansion goes as the cubic constants over the square of the harmonic ones, γ as their plain ratio, B as the harmonic ones, and the entropy as −1.5R times their logarithm.

| Value | Source | Arithmetic | Change |
| --- | --- | --- | --- |
| Volume expansion, first order (10⁻⁶/K) | supercell, mesh and strain | 80.16 − 80.10 | 0.06 |
| Volume expansion, first order (10⁻⁶/K) | the two theories | 93.11 − 80.10 | 13.01 |
| Volume expansion, first order (10⁻⁶/K) | the potential against DFT | 80.10 × (0.99²/1.02 − 1) | −3.13 |
| Volume expansion, quasi-harmonic over volume (10⁻⁶/K) | the two theories | 80.10 − 93.11 | −13.01 |
| Volume expansion, quasi-harmonic over volume (10⁻⁶/K) | the fit's range | 91.35 − 93.11 | −1.76 |
| Volume expansion, quasi-harmonic over volume (10⁻⁶/K) | the potential against DFT | 93.11 × (0.99²/1.02 − 1) | −3.64 |
| Grüneisen parameter, αBV/Cv | supercell, mesh and strain | 1.23 − 1.23 | 0.00 |
| Grüneisen parameter, αBV/Cv | the two theories | 13.01 × 0.0153, which is BV/Cv in 10⁶ K | 0.20 |
| Grüneisen parameter, αBV/Cv | the potential against DFT | 1.23 × (0.99/1.02 − 1) | −0.04 |
| Cp (J/(K mol of atoms)) | supercell, mesh and strain | 24.82 − 24.82 | 0.00 |
| Cp (J/(K mol of atoms)) | the expansion's bar | 2 × 13.38/80.10 × 0.71, which is Cp − Cv | 0.24 |
| Vibrational entropy (J/(K mol of atoms)) | supercell, mesh and strain | 44.58 − 44.58 | 0.00 |
| Vibrational entropy (J/(K mol of atoms)) | the potential against DFT | 1.5R × ln 0.99 | −0.13 |
| Static bulk modulus (GPa) | supercell, mesh and strain | 20.73 − 20.69 | 0.04 |
| Static bulk modulus (GPa) | the potential against DFT | 20.69 × (1/0.99 − 1) | 0.21 |
| Bulk modulus, quasi-harmonic over volume (GPa) | the fit's range | 17.66 − 17.45 | 0.21 |
| Bulk modulus, quasi-harmonic over volume (GPa) | the potential against DFT | 17.45 × (1/0.99 − 1) | 0.18 |

A value's bar is the root of the sum of the squares of its changes, and at least one in the last place that is printed.

## The polymorph's values

| At 300 K | Value | Error bar | The bar covers |
| --- | --- | --- | --- |
| Volume expansion, first order (10⁻⁶/K) | 80.1 | ±13.4 | supercell, mesh and strain; the two theories; the potential against DFT |
| Volume expansion, quasi-harmonic over volume (10⁻⁶/K) | 93.1 | ±13.6 | the two theories; the fit's range; the potential against DFT |
| Grüneisen parameter, αBV/Cv | 1.23 | ±0.20 | supercell, mesh and strain; the two theories; the potential against DFT |
| Cp (J/(K mol of atoms)) | 24.82 | ±0.24 | supercell, mesh and strain; the expansion's bar |
| Vibrational entropy (J/(K mol of atoms)) | 44.58 | ±0.13 | supercell, mesh and strain; the potential against DFT |
| Static bulk modulus (GPa) | 20.7 | ±0.2 | supercell, mesh and strain; the potential against DFT |
| Bulk modulus, quasi-harmonic over volume (GPa) | 17.4 | ±0.3 | the fit's range; the potential against DFT |
| Cp (J/(g K)) | 0.252 | ±0.002 | supercell, mesh and strain; the expansion's bar |
| Debye temperature of the hot limit, from the mean square frequency (K) | 252 | not calculated | nothing |

The linear expansion of S1 at 300 K, to first order and in 10⁻⁶/K, is:

| Run | Along a | Along b | Along c | Least principal value | Middle | Greatest |
| --- | --- | --- | --- | --- | --- | --- |
| Main | 22.9 | 22.9 | 34.4 | 22.9 | 22.9 | 34.4 |
| Repeated with other settings | 23.0 | 23.0 | 34.1 | 23.0 | 23.0 | 34.1 |

As a test, six supercells were drawn from the harmonic phonons' own distribution of displacements, with zero-point motion. This is the rms force that the harmonic constants miss in them, as a share of the whole, at the first of 100, 300 and 600 K where it passes 40%. The test's supercell is smaller than the phonons', and has harmonic constants of its own. A large share need not shift an element's mean frequency much.

| T (K) | All atoms of S1 | Li | Ga | Pd | I |
| --- | --- | --- | --- | --- | --- |
| 300 | 35% | 54% | 33% | 33% | 33% |
| 600 | 50% | 66% | 49% | 48% | 48% |

No bar covers anharmonicity beyond the quasi-harmonic level or the functional's error. The test against DFT enters only as overall ratios of the forces in a fixed cell, and strains nothing, so the potential's error can be far over these bars, most of all in the bulk modulus. In S1 50% of the rms force at 600 K isn't harmonic, so its values at that temperature and above are rough. For Li in S1 54% of the rms force isn't harmonic at 300 K, so that element's motion is rough from there. No separate long-range electric term is added to the phonons, so the splitting of longitudinal from transverse optical modes is missing at Γ and rough near it. Values above room temperature assume that the phase survives.
